# Raman spectra of a single crystal: CsNa5O3, polymorph S1

The nominal charges in CsNa5O3 are Cs +1, Na +1 and O -2.

The modes are from r²SCAN+rVV10, and the response to a field from r²SCAN, in our DFT code.

A single crystal shows a mode's Raman tensor entry by entry. With the laser polarised along i and the analyser along j, a line's area goes as the square of the entry ij, summed over a degenerate mode's partners, times (ν₀ − ν)⁴ (n + 1)/ν, as in a powder. So turning the crystal sorts the lines by symmetry. The tensors are those calculated for the Raman spectrum, in the Cartesian axes of the relaxed cell, and are printed in its log.

The largest area is that of the mode at 57 cm⁻¹ (Eg) in the geometry xz, where the squared entry is 0.2759 Å⁴/amu. With that as 100, at 532 nm and 300 K, the areas are:

| cm⁻¹ | Symmetry | xx | yy | zz | yz | xz | xy |
| --- | --- | --- | --- | --- | --- | --- | --- |
| 39.6 | Eg | 0.0 | 0.0 | 0.0 | 0.3 | 0.3 | 0.0 |
| 57.2 | Eg | 0.0 | 0.0 | 0.0 | 100.0 | 100.0 | 0.0 |
| 58.1 | A1g | 4.5 | 4.5 | 9.9 | 0.0 | 0.0 | 0.0 |
| 109.2 | Eg | 0.0 | 0.0 | 0.0 | 11.7 | 11.7 | 0.0 |
| 128.7 | B1g | 0.3 | 0.3 | 0.0 | 0.0 | 0.0 | 0.0 |
| 136.3 | A1g | 3.0 | 3.0 | 10.1 | 0.0 | 0.0 | 0.0 |
| 194.1 | B1g | 1.5 | 1.5 | 0.0 | 0.0 | 0.0 | 0.0 |
| 233.9 | Eg | 0.0 | 0.0 | 0.0 | 7.6 | 7.6 | 0.0 |
| 242.2 | B1g | 15.5 | 15.5 | 0.0 | 0.0 | 0.0 | 0.0 |
| 243.7 | A1g | 4.6 | 4.6 | 8.4 | 0.0 | 0.0 | 0.0 |
| 250.1 | Eg | 0.0 | 0.0 | 0.0 | 16.4 | 16.4 | 0.0 |
| 259.4 | Eg | 0.0 | 0.0 | 0.0 | 0.7 | 0.7 | 0.0 |
| 279.9 | Eg | 0.0 | 0.0 | 0.0 | 21.8 | 21.8 | 0.0 |
| 308.6 | Eg | 0.0 | 0.0 | 0.0 | 0.0 | 0.0 | 0.0 |
| 316.3 | Eg | 0.0 | 0.0 | 0.0 | 0.6 | 0.6 | 0.0 |
| 354.3 | A1g | 11.1 | 11.1 | 9.3 | 0.0 | 0.0 | 0.0 |
| 405.9 | A1g | 4.1 | 4.1 | 1.6 | 0.0 | 0.0 | 0.0 |
| 442.7 | A1g | 0.2 | 0.2 | 1.2 | 0.0 | 0.0 | 0.0 |

The Raman tensors are static ones, which hold for a laser well below the crystal's electronic transitions. On its k-mesh, r²SCAN+rVV10 gives 2.43 eV for both the gap and the smallest direct gap. The r²SCAN run for the field gives a gap of 2.49 eV on its own mesh. HSE06 gives 3.33 eV, on the mesh of its run in a field. The laser's 2.33 eV is 0.10 eV below the smallest calculated gap, where the approach to resonance can already strengthen some lines more than others.

These gaps are only a guide to where absorption starts, since semilocal functionals tend to make gaps too small, a k-mesh can miss the band edges, and excitons are left out. The modes' frequencies and symmetries don't depend on the laser, but the strengths are those of scattering far from resonance, and a spectrum measured with this laser may have different ones.

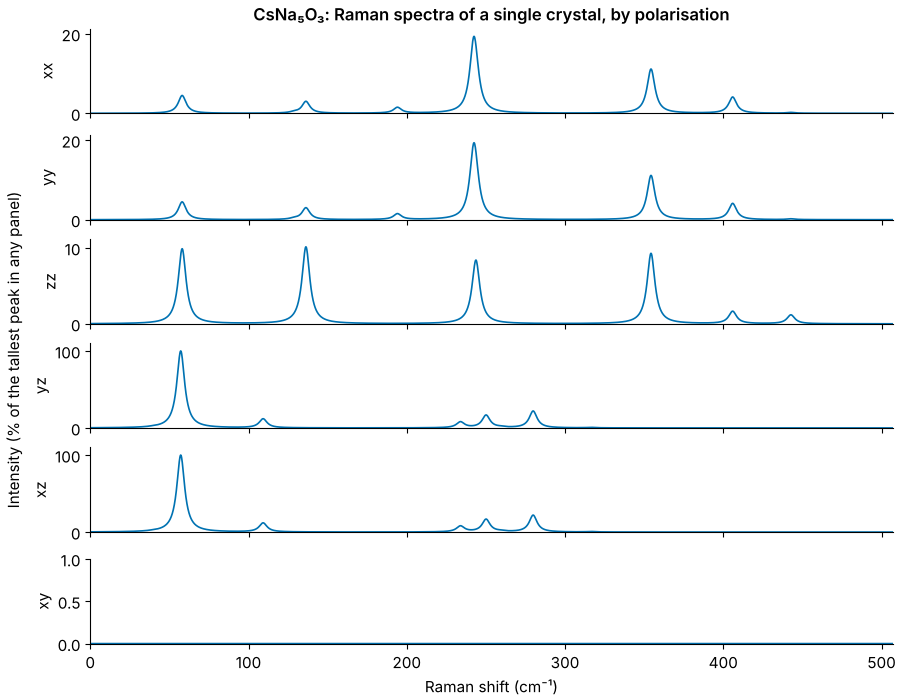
The Raman spectra of a single crystal of polymorph S1 of CsNa5O3 at 532 nm and 300 K, with resonance left out. Each panel's two letters are the Cartesian axes along which the incoming and the scattered light are polarised, and each has its own scale. Lines are drawn 6 cm⁻¹ wide.
